# Powder patterns and thermal motion: TaVCu18As3PO24, polymorph S51

DFT here is VASP in r²SCAN+rVV10.

The nominal charges in TaVCu18As3PO24 are Ta +5, V +5, Cu +1, As +5, P +5 and O -2.

The phonons here are calculated in the learned interatomic potential that was used for the structure search.

A powder pattern is how a laboratory would recognise the phase. The lines' places follow from the cell by Bragg's law, λ = 2d sin θ, and their strengths from the structure factor F = Σ f·exp(−2π² g·U·g)·exp(2πi g·r), summed over the atoms. Here g is the reciprocal vector of length 1/d, r an atom's place, U its tensor of mean square displacements, and f its scattering strength. For X-rays f starts at the atomic number and falls with sin θ/λ, and for neutrons it's a fixed length, which doesn't grow with the atomic number. Both come from standard tables for neutral, natural atoms. The wavelength is set to λ = 1.5406 Å (copper Kα₁) throughout.

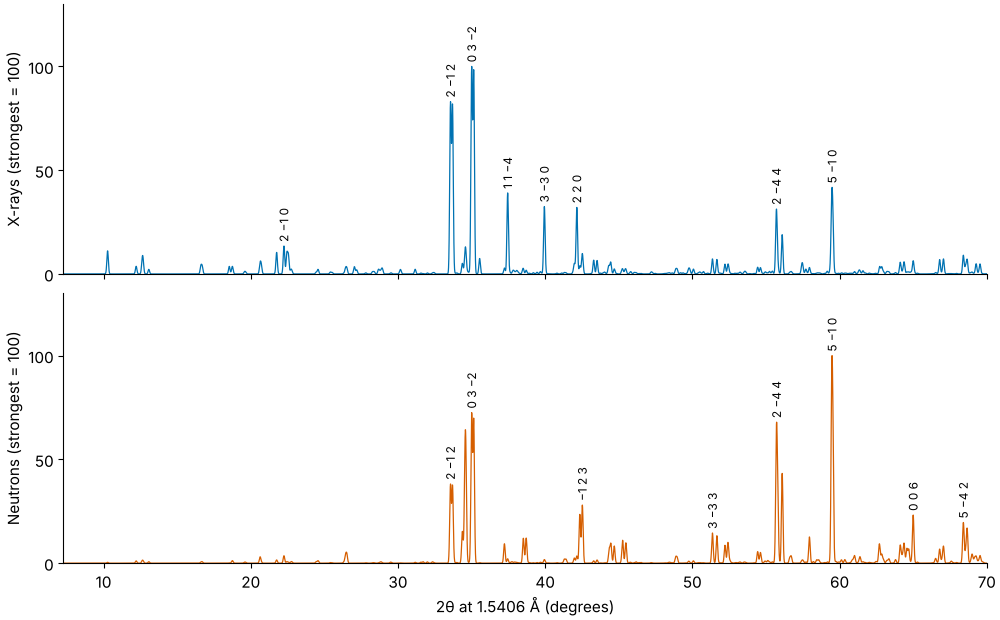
The calculated powder pattern of S51, for X-rays (top) and neutrons (bottom). Lines are given a full width of 0.12°, and some strong peaks are labelled, in the conventional cell of S51, by the reflection that adds the most at their top.

## Polymorph S51

DFT's static cell, in P1, has a = 8.217, b = 8.260 and c = 9.590 Å, with α = 105.4°, β = 104.4° and γ = 109.4°. The thermal strain comes from the learned potential's phonons in twelve strained cells. To first order it is the elastic compliance times Σ E·γ/V, where E is a mode's energy with its zero-point part, γ its Grüneisen tensor and V the volume. At 300 K that gives 0.74%, 0.49% and 0.28% along a, b and c. The cell then has a = 8.278, b = 8.301 and c = 9.616 Å, with α = 105.2°, β = 104.7° and γ = 109.4°, which is 1.4% larger in volume. The fractional coordinates are left as DFT's.

### Thermal motion

An atom of mass m has U = Σ E·e·e*/(m·ω²), averaged over the mesh's wave vectors and summed over the branches, where E is a mode's energy with its zero-point part and e the atom's part of its eigenvector. These come from the learned potential's harmonic phonons, on a mesh of 8×8×6. A finite mesh misses a little of the longest waves' motion. At 300 K the distinct sites have the following, in Å², with B = 8π²U for the mean.

| Element and Wyckoff letter | x | y | z | Least U | Middle | Greatest | Mean U | B |
| --- | --- | --- | --- | --- | --- | --- | --- | --- |
| O a | 0.7857 | 0.9459 | 0.5405 | 0.0094 | 0.0115 | 0.0230 | 0.0146 | 1.16 |
| O a | 0.7360 | 0.5759 | 0.4950 | 0.0087 | 0.0110 | 0.0181 | 0.0126 | 0.99 |
| O a | 0.2374 | 0.0652 | 0.9798 | 0.0090 | 0.0114 | 0.0228 | 0.0144 | 1.14 |
| O a | 0.5724 | 0.7314 | 0.9908 | 0.0090 | 0.0104 | 0.0177 | 0.0124 | 0.98 |
| O a | 0.2877 | 0.4488 | 0.0211 | 0.0083 | 0.0107 | 0.0200 | 0.0130 | 1.03 |
| O a | 0.5385 | 0.6637 | 0.6753 | 0.0071 | 0.0108 | 0.0163 | 0.0114 | 0.90 |
| O a | 0.6589 | 0.5350 | 0.1676 | 0.0071 | 0.0103 | 0.0153 | 0.0109 | 0.86 |
| O a | 0.3648 | 0.4894 | 0.3431 | 0.0069 | 0.0104 | 0.0155 | 0.0109 | 0.86 |
| O a | 0.1215 | 0.6191 | 0.5273 | 0.0095 | 0.0115 | 0.0182 | 0.0131 | 1.03 |
| O a | 0.0745 | 0.2179 | 0.4602 | 0.0089 | 0.0104 | 0.0177 | 0.0124 | 0.98 |
| O a | 0.4833 | 0.3603 | 0.8396 | 0.0071 | 0.0104 | 0.0158 | 0.0111 | 0.88 |
| O a | 0.6452 | 0.1256 | 0.0192 | 0.0084 | 0.0100 | 0.0189 | 0.0125 | 0.98 |
| O a | 0.8250 | 0.0448 | 0.8569 | 0.0066 | 0.0100 | 0.0173 | 0.0113 | 0.89 |
| O a | 0.8648 | 0.3464 | 0.6772 | 0.0082 | 0.0104 | 0.0152 | 0.0112 | 0.89 |
| O a | 0.9836 | 0.2057 | 0.1502 | 0.0068 | 0.0111 | 0.0181 | 0.0120 | 0.95 |
| O a | 0.6797 | 0.1619 | 0.3331 | 0.0090 | 0.0104 | 0.0169 | 0.0121 | 0.96 |
| O a | 0.4511 | 0.2925 | 0.5205 | 0.0090 | 0.0105 | 0.0158 | 0.0118 | 0.93 |
| O a | 0.3974 | 0.9025 | 0.4899 | 0.0086 | 0.0103 | 0.0205 | 0.0131 | 1.04 |
| O a | 0.8981 | 0.3819 | 0.9892 | 0.0094 | 0.0112 | 0.0166 | 0.0124 | 0.98 |
| O a | 0.9602 | 0.7999 | 0.0439 | 0.0090 | 0.0105 | 0.0180 | 0.0125 | 0.99 |
| O a | 0.1591 | 0.6900 | 0.8459 | 0.0077 | 0.0108 | 0.0162 | 0.0115 | 0.91 |
| O a | 0.2023 | 0.9922 | 0.6718 | 0.0071 | 0.0099 | 0.0181 | 0.0117 | 0.92 |
| O a | 0.3333 | 0.8622 | 0.1714 | 0.0083 | 0.0105 | 0.0174 | 0.0121 | 0.95 |
| O a | 0.0237 | 0.8105 | 0.3475 | 0.0073 | 0.0114 | 0.0181 | 0.0123 | 0.97 |
| P a | 0.8371 | 0.1913 | 0.0045 | 0.0059 | 0.0072 | 0.0102 | 0.0077 | 0.61 |
| V a | 0.1688 | 0.8577 | 0.0104 | 0.0065 | 0.0080 | 0.0089 | 0.0078 | 0.61 |
| Cu a | 0.4260 | 0.0547 | 0.8455 | 0.0082 | 0.0132 | 0.0181 | 0.0132 | 1.04 |
| Cu a | 0.7281 | 0.7582 | 0.3495 | 0.0085 | 0.0137 | 0.0164 | 0.0128 | 1.01 |
| Cu a | 0.6022 | 0.9701 | 0.6748 | 0.0082 | 0.0128 | 0.0193 | 0.0135 | 1.06 |
| Cu a | 0.2944 | 0.2610 | 0.1638 | 0.0083 | 0.0148 | 0.0170 | 0.0134 | 1.06 |
| Cu a | 0.0172 | 0.0172 | 0.7693 | 0.0081 | 0.0232 | 0.0273 | 0.0195 | 1.54 |
| Cu a | 0.3501 | 0.6826 | 0.2603 | 0.0096 | 0.0160 | 0.0258 | 0.0171 | 1.35 |
| Cu a | 0.7656 | 0.7360 | 0.8565 | 0.0082 | 0.0131 | 0.0183 | 0.0132 | 1.04 |
| Cu a | 0.0542 | 0.4207 | 0.3362 | 0.0083 | 0.0163 | 0.0173 | 0.0140 | 1.10 |
| Cu a | 0.9392 | 0.6438 | 0.6829 | 0.0087 | 0.0142 | 0.0150 | 0.0126 | 1.00 |
| Cu a | 0.6323 | 0.9357 | 0.1749 | 0.0086 | 0.0155 | 0.0215 | 0.0152 | 1.20 |
| Cu a | 0.3399 | 0.6718 | 0.7554 | 0.0094 | 0.0144 | 0.0291 | 0.0176 | 1.39 |
| Cu a | 0.6637 | 0.3400 | 0.2441 | 0.0098 | 0.0167 | 0.0245 | 0.0170 | 1.34 |
| Cu a | 0.0882 | 0.3922 | 0.8356 | 0.0085 | 0.0141 | 0.0163 | 0.0130 | 1.02 |
| Cu a | 0.3813 | 0.0840 | 0.3348 | 0.0086 | 0.0140 | 0.0196 | 0.0141 | 1.11 |
| Cu a | 0.2615 | 0.2893 | 0.6559 | 0.0082 | 0.0135 | 0.0176 | 0.0131 | 1.03 |
| Cu a | 0.9685 | 0.5956 | 0.1693 | 0.0084 | 0.0153 | 0.0182 | 0.0140 | 1.10 |
| Cu a | 0.6826 | 0.3587 | 0.7655 | 0.0093 | 0.0156 | 0.0272 | 0.0174 | 1.37 |
| Cu a | 0.0096 | 0.0070 | 0.2461 | 0.0098 | 0.0176 | 0.0249 | 0.0174 | 1.38 |
| As a | 0.4992 | 0.5200 | 0.0050 | 0.0063 | 0.0072 | 0.0085 | 0.0073 | 0.58 |
| As a | 0.5233 | 0.5052 | 0.5084 | 0.0059 | 0.0076 | 0.0087 | 0.0074 | 0.58 |
| As a | 0.1868 | 0.8292 | 0.5087 | 0.0061 | 0.0075 | 0.0100 | 0.0078 | 0.62 |
| Ta a | 0.8567 | 0.1649 | 0.5039 | 0.0068 | 0.0080 | 0.0093 | 0.0080 | 0.63 |

| T (K) | Mean U of O | Mean U of P | Mean U of V | Mean U of Cu | Mean U of As | Mean U of Ta |
| --- | --- | --- | --- | --- | --- | --- |
| 0 | 0.0037 | 0.0018 | 0.0017 | 0.0027 | 0.0014 | 0.0011 |
| 100 | 0.0055 | 0.0032 | 0.0031 | 0.0055 | 0.0029 | 0.0029 |
| 200 | 0.0087 | 0.0054 | 0.0054 | 0.0101 | 0.0051 | 0.0054 |
| 300 | 0.0122 | 0.0077 | 0.0078 | 0.0149 | 0.0075 | 0.0080 |
| 400 | 0.0159 | 0.0101 | 0.0102 | 0.0197 | 0.0099 | 0.0107 |
| 600 | 0.0233 | 0.0149 | 0.0152 | 0.0295 | 0.0148 | 0.0160 |
| 900 | 0.0346 | 0.0222 | 0.0227 | 0.0441 | 0.0221 | 0.0239 |

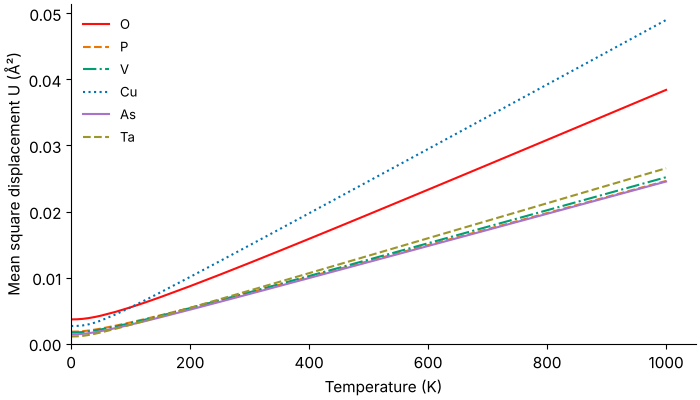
The harmonic mean square displacement along one direction in S51, averaged over directions and over each element's atoms. What remains at 0 K is zero-point motion.

### The strongest X-ray line, worked through

For 0 3 −2, d = 2.5612 Å, so 2θ = 35.01° and sin θ/λ = 0.1952 per Å. Each element's sum is over its atoms in the calculated cell of 48, and holds their phases and thermal factors.

| Element | f (electrons) | Sum, real part | Imaginary part |
| --- | --- | --- | --- |
| O | 5.70 | −3.708 | −0.841 |
| P | 10.44 | −0.891 | −0.384 |
| V | 17.16 | −0.922 | −0.314 |
| Cu | 23.71 | −16.248 | −2.389 |
| As | 26.41 | −2.855 | −0.115 |
| Ta | 61.97 | −0.969 | 0.080 |

Adding f times each sum gives |F| = 571.1 electrons. The line's strength is |F|² times the number of equivalent reflections, 2, times the Lorentz and polarisation factor (1 + cos²2θ)/(sin²θ·cos θ) = 19.4. Neutrons have the same form without the factor 1 + cos²2θ.

### Lines

From 2θ = 3.1° to 70°, 145 distinct reflections reach 1% of the strongest for X-rays or for neutrons. Reflections that overlap are listed apart.

| h k l | d (Å) | 2θ (°) | Equivalents | X-ray F (electrons) | X-ray strength (strongest = 100) | Neutron F (fm) | Neutron strength (strongest = 100) |
| --- | --- | --- | --- | --- | --- | --- | --- |
| 0 0 1 | 8.6020 | 10.28 | 2 | 54.2 | 11.4 | 4.1 | 0.6 |
| 0 1 0 | 7.2397 | 12.22 | 2 | 26.4 | 1.9 | 5.7 | 0.8 |
| 1 0 0 | 7.2388 | 12.22 | 2 | 26.1 | 1.9 | 5.5 | 0.7 |
| 0 1 −1 | 7.0062 | 12.62 | 2 | 46.0 | 5.4 | 7.6 | 1.3 |
| 1 0 −1 | 6.9726 | 12.69 | 2 | 46.4 | 5.5 | 7.2 | 1.2 |
| 1 −1 0 | 6.7655 | 13.08 | 2 | 30.7 | 2.3 | 6.8 | 1.0 |
| 1 −1 1 | 5.3323 | 16.61 | 2 | 50.4 | 3.7 | 7.0 | 0.7 |
| −1 1 1 | 5.3034 | 16.70 | 2 | 48.7 | 3.5 | 8.1 | 0.8 |
| 1 1 −1 | 4.7814 | 18.54 | 2 | 56.4 | 3.7 | 4.3 | 0.2 |
| 1 0 1 | 4.7337 | 18.73 | 2 | 41.4 | 2.0 | 9.2 | 0.9 |
| 0 1 1 | 4.7237 | 18.77 | 2 | 42.5 | 2.1 | 9.8 | 1.0 |
| 0 0 2 | 4.3010 | 20.63 | 2 | 71.7 | 4.8 | 21.9 | 4.1 |
| 1 1 0 | 4.2844 | 20.72 | 2 | 64.5 | 3.9 | 8.5 | 0.6 |
| 1 1 −2 | 4.0813 | 21.76 | 2 | 112.5 | 10.7 | 16.8 | 2.2 |
| 1 −2 0 | 3.9914 | 22.25 | 2 | 90.9 | 6.6 | 17.5 | 2.3 |
| 2 −1 0 | 3.9910 | 22.26 | 2 | 94.5 | 7.2 | 19.2 | 2.7 |
| 1 −2 1 | 3.9569 | 22.45 | 2 | 111.2 | 9.8 | 11.5 | 1.0 |
| −2 1 1 | 3.9387 | 22.56 | 2 | 106.9 | 8.9 | 8.5 | 0.5 |
| 0 2 −1 | 3.9107 | 22.72 | 2 | 47.4 | 1.7 | 9.0 | 0.6 |
| 2 0 −1 | 3.8987 | 22.79 | 2 | 41.5 | 1.3 | 10.6 | 0.8 |
| −1 1 2 | 3.6205 | 24.57 | 2 | 40.8 | 1.1 | 14.2 | 1.2 |
| 2 −1 1 | 3.3684 | 26.44 | 2 | 67.9 | 2.6 | 30.3 | 4.9 |
| −1 2 1 | 3.3577 | 26.53 | 2 | 69.3 | 2.7 | 32.9 | 5.7 |
| 1 −2 2 | 3.2969 | 27.02 | 2 | 62.8 | 2.1 | 1.5 | 0.0 |
| 1 1 1 | 3.2925 | 27.06 | 2 | 56.8 | 1.7 | 3.4 | 0.1 |
| −2 1 2 | 3.2762 | 27.20 | 2 | 61.3 | 2.0 | 1.9 | 0.0 |
| 2 −2 1 | 3.1541 | 28.27 | 2 | 46.8 | 1.1 | 8.4 | 0.3 |
| −2 2 1 | 3.1421 | 28.38 | 2 | 48.5 | 1.1 | 8.0 | 0.3 |
| 1 1 −3 | 3.1105 | 28.68 | 2 | 67.6 | 2.2 | 5.9 | 0.2 |
| 0 1 −3 | 3.1002 | 28.77 | 2 | 49.5 | 1.1 | 10.1 | 0.5 |
| 1 0 −3 | 3.0916 | 28.86 | 2 | 48.7 | 1.1 | 12.6 | 0.7 |
| 1 2 −1 | 3.0850 | 28.92 | 2 | 51.9 | 1.2 | 4.4 | 0.1 |
| 2 1 −1 | 3.0820 | 28.95 | 2 | 55.6 | 1.4 | 4.5 | 0.1 |
| 2 0 1 | 2.9629 | 30.14 | 2 | 49.9 | 1.1 | 5.2 | 0.1 |
| 0 2 1 | 2.9582 | 30.19 | 2 | 58.7 | 1.5 | 3.9 | 0.1 |
| 0 0 3 | 2.8673 | 31.17 | 2 | 76.6 | 2.3 | 12.2 | 0.6 |
| 2 −1 2 | 2.6677 | 33.57 | 2 | 493.7 | 81.9 | 123.6 | 51.9 |
| −1 2 2 | 2.6569 | 33.71 | 2 | 494.7 | 81.5 | 123.6 | 51.5 |
| 1 −2 3 | 2.6068 | 34.37 | 2 | 127.3 | 5.2 | 81.0 | 21.3 |
| 0 3 −1 | 2.5944 | 34.54 | 2 | 127.2 | 5.1 | 118.0 | 44.8 |
| −2 1 3 | 2.5915 | 34.58 | 2 | 126.8 | 5.1 | 78.6 | 19.8 |
| 3 0 −1 | 2.5891 | 34.62 | 2 | 134.1 | 5.7 | 121.4 | 47.3 |
| 0 3 −2 | 2.5612 | 35.01 | 2 | 571.1 | 100.0 | 178.4 | 100.0 |
| 3 0 −2 | 2.5513 | 35.15 | 2 | 570.1 | 98.8 | 175.7 | 96.3 |
| 1 1 2 | 2.5235 | 35.55 | 2 | 160.9 | 7.7 | 10.8 | 0.4 |
| 0 3 0 | 2.4132 | 37.23 | 2 | 72.9 | 1.4 | 46.9 | 6.2 |
| 3 0 0 | 2.4129 | 37.23 | 2 | 75.1 | 1.5 | 50.0 | 7.0 |
| 1 1 −4 | 2.3993 | 37.45 | 2 | 389.6 | 40.1 | 32.7 | 3.0 |
| 1 0 3 | 2.3782 | 37.80 | 2 | 67.1 | 1.2 | 8.1 | 0.2 |
| 2 2 −1 | 2.3381 | 38.47 | 2 | 67.4 | 1.1 | 11.6 | 0.4 |
| 0 3 −3 | 2.3354 | 38.52 | 2 | 88.6 | 1.9 | 79.5 | 16.7 |
| 3 0 −3 | 2.3242 | 38.71 | 2 | 86.8 | 1.9 | 80.7 | 17.0 |
| 2 2 −3 | 2.2702 | 39.67 | 2 | 69.6 | 1.1 | 15.0 | 0.6 |
| 3 −3 0 | 2.2552 | 39.95 | 2 | 379.1 | 32.9 | 29.6 | 2.2 |
| 3 −3 1 | 2.1844 | 41.30 | 2 | 53.7 | 0.6 | 33.2 | 2.6 |
| −3 3 1 | 2.1785 | 41.42 | 2 | 49.5 | 0.5 | 33.3 | 2.6 |
| 0 0 4 | 2.1505 | 41.98 | 2 | 148.8 | 4.5 | 39.0 | 3.4 |
| 2 2 0 | 2.1422 | 42.15 | 2 | 402.2 | 32.9 | 46.4 | 4.8 |
| 2 −1 3 | 2.1324 | 42.35 | 2 | 140.4 | 4.0 | 121.7 | 33.0 |
| 3 0 1 | 2.1255 | 42.50 | 2 | 131.9 | 3.5 | 39.8 | 3.5 |
| −1 2 3 | 2.1241 | 42.53 | 2 | 146.1 | 4.3 | 123.0 | 33.5 |
| 0 3 1 | 2.1229 | 42.55 | 2 | 127.6 | 3.2 | 38.6 | 3.3 |
| 1 −2 4 | 2.0881 | 43.30 | 2 | 183.6 | 6.5 | 25.7 | 1.4 |
| −2 1 4 | 2.0776 | 43.53 | 2 | 187.6 | 6.7 | 31.8 | 2.1 |
| 2 −4 1 | 2.0422 | 44.32 | 2 | 134.0 | 3.3 | 7.2 | 0.1 |
| 2 2 −4 | 2.0407 | 44.35 | 2 | 2.2 | 0.0 | 64.6 | 8.6 |
| −4 2 1 | 2.0371 | 44.44 | 2 | 137.6 | 3.4 | 8.2 | 0.1 |
| 0 3 −4 | 2.0358 | 44.47 | 2 | 115.1 | 2.4 | 77.0 | 12.1 |
| 3 0 −4 | 2.0260 | 44.69 | 2 | 115.1 | 2.4 | 75.8 | 11.6 |
| 3 −3 2 | 2.0019 | 45.26 | 2 | 110.0 | 2.1 | 87.5 | 15.2 |
| −3 3 2 | 1.9927 | 45.48 | 2 | 108.2 | 2.0 | 83.4 | 13.7 |
| 4 −2 1 | 1.8623 | 48.86 | 2 | 123.5 | 2.2 | 47.6 | 3.9 |
| −2 4 1 | 1.8588 | 48.96 | 2 | 124.0 | 2.2 | 46.2 | 3.7 |
| 3 0 2 | 1.8319 | 49.73 | 2 | 92.8 | 1.2 | 8.0 | 0.1 |
| 2 −4 3 | 1.8312 | 49.75 | 2 | 83.6 | 1.0 | 26.1 | 1.2 |
| 0 3 2 | 1.8285 | 49.83 | 2 | 91.0 | 1.2 | 5.7 | 0.1 |
| −4 2 3 | 1.8205 | 50.07 | 2 | 82.4 | 0.9 | 25.7 | 1.1 |
| 3 −3 3 | 1.7774 | 51.36 | 2 | 236.6 | 7.3 | 111.8 | 20.0 |
| −3 3 3 | 1.7678 | 51.66 | 2 | 230.2 | 6.8 | 106.3 | 17.9 |
| 0 3 −5 | 1.7507 | 52.21 | 2 | 120.1 | 1.8 | 33.8 | 1.8 |
| 2 −1 4 | 1.7504 | 52.22 | 2 | 152.7 | 2.9 | 81.0 | 10.2 |
| 1 4 −3 | 1.7448 | 52.40 | 2 | 50.0 | 0.3 | 30.5 | 1.4 |
| −1 2 4 | 1.7443 | 52.41 | 2 | 158.0 | 3.1 | 85.0 | 11.2 |
| 3 0 −5 | 1.7430 | 52.46 | 2 | 119.1 | 1.8 | 34.3 | 1.8 |
| 4 1 −3 | 1.7400 | 52.55 | 2 | 53.3 | 0.4 | 31.1 | 1.5 |
| 4 −2 2 | 1.6842 | 54.43 | 2 | 171.0 | 3.3 | 73.3 | 7.8 |
| −2 4 2 | 1.6788 | 54.62 | 2 | 166.4 | 3.1 | 70.8 | 7.3 |
| −3 4 2 | 1.6646 | 55.13 | 2 | 15.3 | 0.0 | 29.0 | 1.2 |
| 1 4 −4 | 1.6616 | 55.24 | 2 | 98.6 | 1.1 | 22.2 | 0.7 |
| 1 1 4 | 1.6491 | 55.69 | 2 | 342.4 | 12.7 | 147.7 | 30.6 |
| 2 −4 4 | 1.6484 | 55.72 | 2 | 413.6 | 18.5 | 199.1 | 55.6 |
| 2 2 2 | 1.6463 | 55.80 | 2 | 203.4 | 4.5 | 169.8 | 40.4 |
| −4 2 4 | 1.6381 | 56.10 | 2 | 424.5 | 19.2 | 209.0 | 60.6 |
| 1 −5 1 | 1.6245 | 56.61 | 2 | 84.3 | 0.7 | 49.8 | 3.4 |
| −5 1 1 | 1.6218 | 56.71 | 2 | 93.0 | 0.9 | 56.9 | 4.4 |
| 1 −5 3 | 1.6036 | 57.42 | 2 | 149.3 | 2.2 | 25.5 | 0.9 |
| 1 4 0 | 1.6021 | 57.48 | 2 | 143.3 | 2.1 | 21.6 | 0.6 |
| 4 1 0 | 1.6019 | 57.48 | 2 | 143.4 | 2.1 | 19.9 | 0.5 |
| −5 1 3 | 1.5963 | 57.71 | 2 | 147.7 | 2.2 | 23.0 | 0.7 |
| 1 1 −6 | 1.5901 | 57.95 | 2 | 173.4 | 3.0 | 115.2 | 17.5 |
| 3 3 −2 | 1.5834 | 58.22 | 2 | 17.2 | 0.0 | 28.0 | 1.0 |
| 3 0 3 | 1.5779 | 58.44 | 2 | 53.2 | 0.3 | 39.7 | 2.1 |
| 0 3 3 | 1.5746 | 58.58 | 2 | 50.6 | 0.2 | 38.3 | 1.9 |
| 3 −3 4 | 1.5607 | 59.15 | 2 | 109.1 | 1.1 | 10.1 | 0.1 |
| 2 2 −6 | 1.5553 | 59.38 | 2 | 148.7 | 2.1 | 12.7 | 0.2 |
| 1 −5 0 | 1.5533 | 59.46 | 2 | 415.8 | 16.1 | 208.3 | 55.1 |
| 5 −1 0 | 1.5531 | 59.47 | 2 | 416.7 | 16.2 | 208.2 | 55.0 |
| −3 3 4 | 1.5520 | 59.52 | 2 | 107.4 | 1.1 | 12.7 | 0.2 |
| 3 3 −4 | 1.5513 | 59.54 | 2 | 483.7 | 21.8 | 240.5 | 73.2 |
| 1 4 −5 | 1.5377 | 60.12 | 2 | 58.3 | 0.3 | 41.5 | 2.1 |
| 4 1 −5 | 1.5324 | 60.35 | 2 | 61.5 | 0.3 | 43.8 | 2.4 |
| 0 1 −6 | 1.5210 | 60.86 | 2 | 47.1 | 0.2 | 38.9 | 1.9 |
| 1 0 −6 | 1.5189 | 60.95 | 2 | 36.8 | 0.1 | 35.7 | 1.6 |
| 1 −5 4 | 1.5172 | 61.02 | 2 | 107.5 | 1.0 | 60.6 | 4.5 |
| 0 3 −6 | 1.5106 | 61.32 | 2 | 126.9 | 1.4 | 21.4 | 0.6 |
| −5 1 4 | 1.5091 | 61.39 | 2 | 104.8 | 1.0 | 57.7 | 4.0 |
| 3 0 −6 | 1.5046 | 61.59 | 2 | 126.5 | 1.4 | 23.9 | 0.7 |
| 4 −5 0 | 1.4809 | 62.69 | 2 | 38.0 | 0.1 | 59.3 | 4.1 |
| 5 −4 0 | 1.4808 | 62.69 | 2 | 42.8 | 0.2 | 61.7 | 4.5 |
| 4 −5 1 | 1.4800 | 62.73 | 2 | 201.1 | 3.3 | 61.2 | 4.4 |
| −5 4 1 | 1.4771 | 62.86 | 2 | 203.6 | 3.4 | 66.7 | 5.2 |
| 2 −1 5 | 1.4747 | 62.98 | 2 | 116.5 | 1.1 | 46.3 | 2.5 |
| −1 2 5 | 1.4701 | 63.20 | 2 | 107.0 | 0.9 | 35.9 | 1.5 |
| 2 −4 5 | 1.4668 | 63.36 | 2 | 92.6 | 0.7 | 47.3 | 2.6 |
| −4 2 5 | 1.4577 | 63.80 | 2 | 92.0 | 0.7 | 45.7 | 2.4 |
| 1 −2 6 | 1.4512 | 64.12 | 2 | 268.0 | 5.7 | 101.7 | 11.7 |
| 5 −1 1 | 1.4494 | 64.21 | 2 | 85.6 | 0.6 | 50.9 | 2.9 |
| −1 5 1 | 1.4478 | 64.29 | 2 | 89.5 | 0.6 | 55.1 | 3.4 |
| −2 1 6 | 1.4460 | 64.38 | 2 | 273.6 | 5.9 | 106.5 | 12.8 |
| 5 −4 1 | 1.4421 | 64.57 | 2 | 108.9 | 0.9 | 89.3 | 9.0 |
| −4 5 1 | 1.4396 | 64.70 | 2 | 106.3 | 0.9 | 90.8 | 9.2 |
| 0 0 6 | 1.4337 | 65.00 | 2 | 285.6 | 6.3 | 170.5 | 32.4 |
| 1 −5 5 | 1.4045 | 66.52 | 2 | 81.7 | 0.5 | 50.2 | 2.7 |
| 1 4 −6 | 1.3994 | 66.80 | 2 | 313.2 | 7.1 | 94.3 | 9.5 |
| −5 1 5 | 1.3964 | 66.96 | 2 | 82.6 | 0.5 | 44.9 | 2.2 |
| 4 1 −6 | 1.3946 | 67.06 | 2 | 320.1 | 7.3 | 100.6 | 10.8 |
| 3 0 4 | 1.3706 | 68.39 | 2 | 217.8 | 3.3 | 83.2 | 7.2 |
| 5 −4 2 | 1.3702 | 68.41 | 2 | 298.2 | 6.1 | 140.4 | 20.4 |
| 0 3 4 | 1.3677 | 68.56 | 2 | 216.0 | 3.2 | 80.3 | 6.7 |
| −4 5 2 | 1.3658 | 68.66 | 2 | 304.1 | 6.3 | 146.3 | 22.1 |
| 3 3 −6 | 1.3604 | 68.97 | 2 | 72.7 | 0.4 | 57.3 | 3.4 |
| 3 −6 1 | 1.3593 | 69.04 | 2 | 43.2 | 0.1 | 53.2 | 2.9 |
| −6 3 1 | 1.3570 | 69.17 | 2 | 48.2 | 0.2 | 56.5 | 3.3 |
| 3 −6 2 | 1.3552 | 69.28 | 2 | 264.1 | 4.7 | 64.6 | 4.2 |
| −6 3 2 | 1.3508 | 69.54 | 2 | 269.4 | 4.8 | 67.6 | 4.6 |

## Limits

As a test, six supercells were drawn from the harmonic phonons' own distribution of displacements, with zero-point motion. This is the rms force that the harmonic constants miss in them, as a share of the whole, at the first of 100, 300 and 600 K where it passes 40%. The test's supercell is smaller than the phonons', and has harmonic constants of its own. A large share need not shift an element's mean frequency much.

| T (K) | All atoms of S51 | O | P | V | Cu | As | Ta |
| --- | --- | --- | --- | --- | --- | --- | --- |
| 600 | 36% | 37% | 27% | 31% | 48% | 25% | 29% |

Texture, absorption, anomalous scattering and diffuse scattering are left out. For Cu in S51 48% of the rms force isn't harmonic at 600 K, so that element's motion is rough from there. No separate long-range electric term is added to the phonons, so the splitting of longitudinal from transverse optical modes is missing at Γ and rough near it.


DFT did not finish relaxing S51, so its peaks' angles, and their shifts in the learned potential's cell, are for a cell that isn't
  at DFT's minimum.